# The vibrations of Ca3Sc2P4O16

The nominal charges in Ca3Sc2P4O16 are Ca +2, Sc +3, P +5 and O -2. These are the harmonic vibrations of its low states, in a learned interatomic potential.

## S1, at 0.0 meV/atom

Harmonic phonons, in a supercell of 100 atoms: the mean frequency is 14.49 THz and the highest 35.85 THz.
This small supercell only interpolates most wave vectors, so imaginary modes in it are weak evidence of instability. They came out at q = (0, 0.5, 0), 1.05i THz (its cell is too large to follow); q = (0, 0.5, 0.5), 0.69i THz (its cell is too large to follow).
On the mesh, 0.2% of the modes came out below 0.3i THz. Imaginary modes count as real in what follows.
The zero-point energy is 89.9 meV/atom. The vibrational free energy is 66.7 meV/atom at 300 K and -115.4 at 900 K, with entropies of 2.00 and 4.70 k per atom.

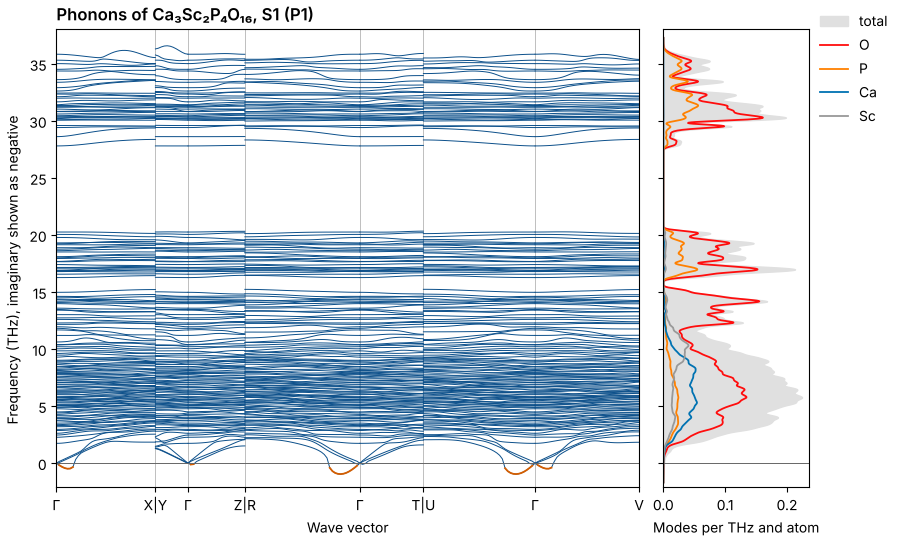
The phonon dispersion of S1, the lowest state, and its density of states by element, from finite displacements in a supercell of 800 atoms in the learned potential, with no splitting of longitudinal and transverse optical modes at Γ. A branch dips to 0.96i THz, but only where it is interpolated: at the wave vectors that the supercell holds, none is imaginary. The search's smaller supercell had given 1.05i THz at q = (0, 0.5, 0), which this one doesn't bear out. The top tenth of the frequency range, which ends near 36.6 THz, is 60% O and 40% P by kinetic energy, and the lowest 15% of the modes are 53% O and 23% Ca.

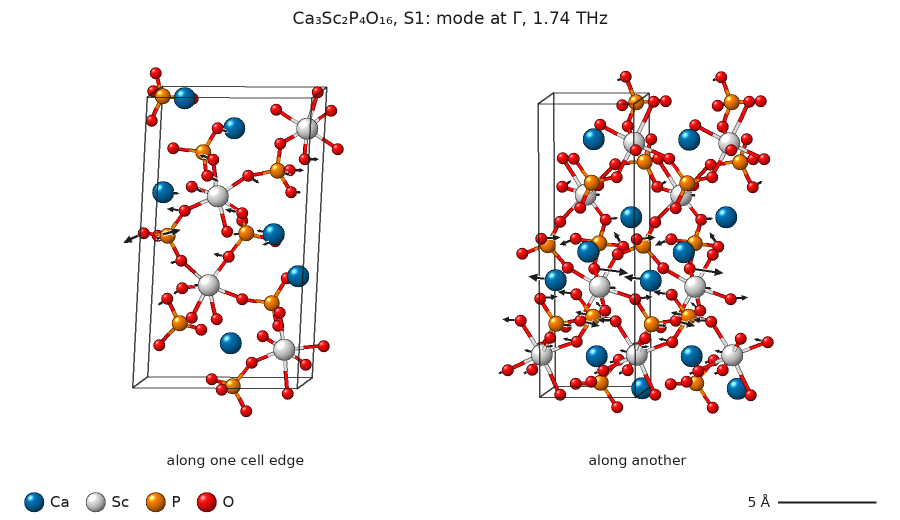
The lowest optical mode at Γ, in S1: 1.74 THz (58 cm⁻¹). By kinetic energy it is 65% O, 18% Ca and 11% P. The arrows give the atoms' displacements, much enlarged and seen along two edges of the cell. Those under 15% of the largest are left out.

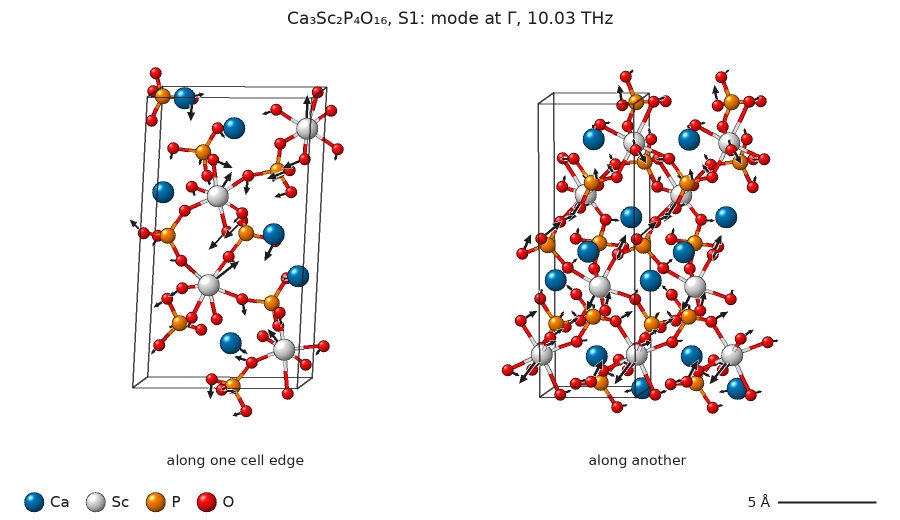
The mode at Γ in which Sc carries most of the motion, in S1: 10.03 THz (334 cm⁻¹). By kinetic energy it is 52% Sc and 39% O. The arrows give the atoms' displacements, much enlarged and seen along two edges of the cell. Those under 15% of the largest are left out.

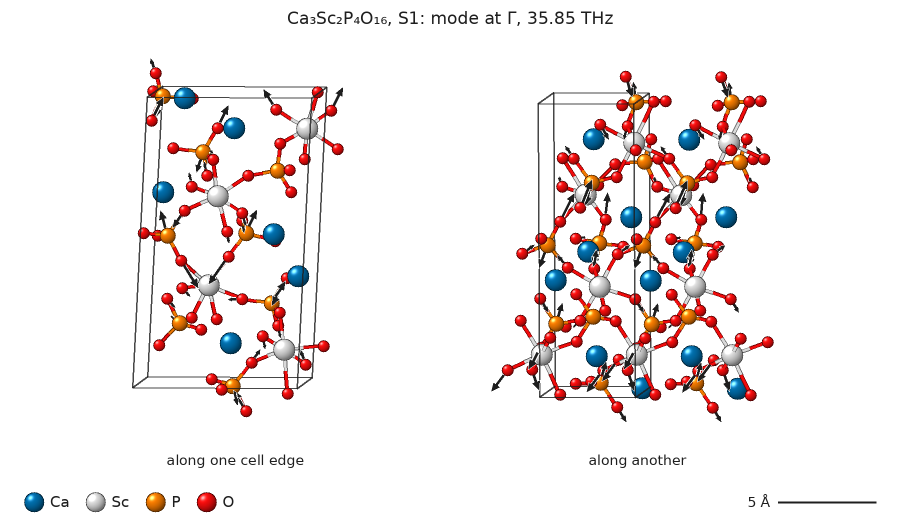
The highest mode at Γ, in S1: 35.85 THz (1196 cm⁻¹). By kinetic energy it is 60% O and 40% P. The arrows give the atoms' displacements, much enlarged and seen along two edges of the cell. Those under 15% of the largest are left out.

## S2, at +0.5 meV/atom

Harmonic phonons, in a supercell of 100 atoms: the mean frequency is 14.46 THz and the highest 36.38 THz.
This small supercell only interpolates most wave vectors, so imaginary modes in it are weak evidence of instability. They came out at q = (0, 0.5, 0), 0.82i THz (its cell is too large to follow); q = (0, 0.5, 0.5), 0.63i THz (its cell is too large to follow).
On the mesh, 0.2% of the modes came out below 0.3i THz. Imaginary modes count as real in what follows.
The zero-point energy is 89.7 meV/atom. The vibrational free energy is 65.9 meV/atom at 300 K and -117.8 at 900 K, with entropies of 2.03 and 4.73 k per atom.

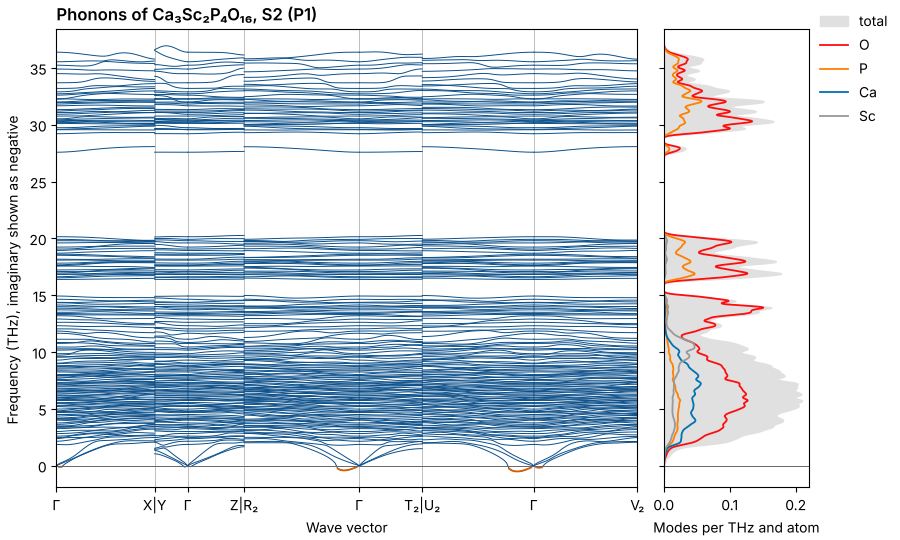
The phonon dispersion of S2, at +0.5 meV/atom, and its density of states by element, from finite displacements in a supercell of 800 atoms in the learned potential, with no splitting of longitudinal and transverse optical modes at Γ. A branch dips to 0.52i THz, but only where it is interpolated: at the wave vectors that the supercell holds, none is imaginary. The search's smaller supercell had given 0.82i THz at q = (0, 0.5, 0), which this one doesn't bear out. The top tenth of the frequency range, which ends near 36.9 THz, is 60% O and 40% P by kinetic energy, and the lowest 15% of the modes are 53% O and 24% Ca.

## S5, at +4.4 meV/atom

Harmonic phonons, in a supercell of 50 atoms: the mean frequency is 14.36 THz and the highest 35.68 THz.
This small supercell only interpolates most wave vectors, so imaginary modes in it are weak evidence of instability. They came out at q = (0, 0.5, 0), 1.31i THz; q = (0, 0, 0.5), 1.22i THz; q = (0, 0.5, 0.5), 0.99i THz.
On the mesh, 0.7% of the modes came out below 0.3i THz. Imaginary modes count as real in what follows.
The zero-point energy is 89.1 meV/atom. The vibrational free energy is 63.8 meV/atom at 300 K and -123.9 at 900 K, with entropies of 2.10 and 4.81 k per atom.

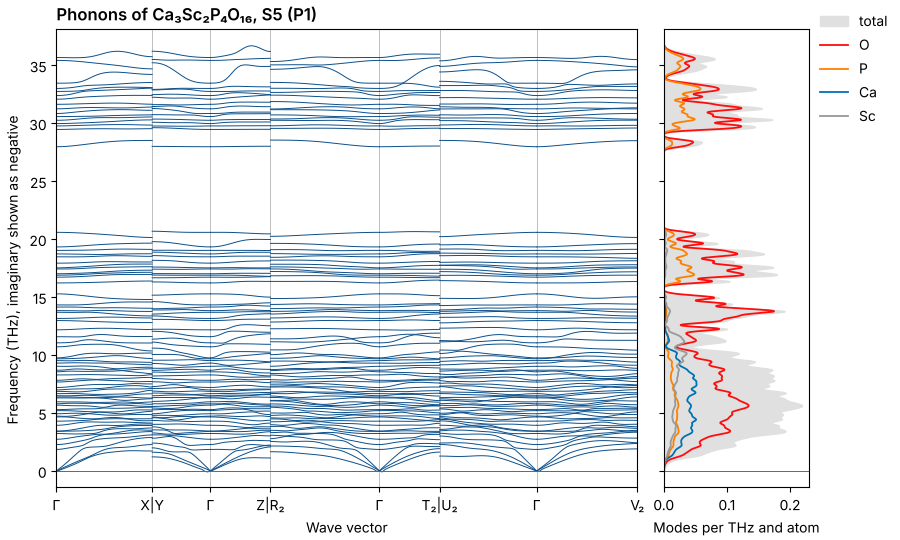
The phonon dispersion of S5, at +4.4 meV/atom, and its density of states by element, from finite displacements in a supercell of 800 atoms in the learned potential, with no splitting of longitudinal and transverse optical modes at Γ. No branch is imaginary by more than 0.1i THz. The search's smaller supercell had given 1.31i THz at q = (0, 0.5, 0), which this one doesn't bear out. The top tenth of the frequency range, which ends near 36.6 THz, is 60% O and 40% P by kinetic energy, and the lowest 15% of the modes are 53% O and 24% Ca.
